# Local structure and the atoms' vibrations: K3RbV8Ag3AuO24, polymorph F1

The nominal charges in K3RbV8Ag3AuO24 are K +1, Rb +1, V +5, Ag +1, Au +1 and O -2.

The phonons here are calculated in the learned interatomic potential that was used for the structure search.

Total scattering and X-ray absorption fine structure see distances between atoms, blurred by vibration. Neighbours tend to move together, so the blur is less than their separate motions would give. For two atoms joined by the unit vector d, the mean square relative displacement is σ² = d·U₁·d + d·U₂·d − 2⟨(d·u₁)(d·u₂)⟩, where U is an atom's own mean square displacement and the last term is summed over all the phonons with their phases.

Polymorph F1 is an ensemble of orderings. This covers ordering F1-1 (C2, 40 atoms) and ordering F1-2 (C2, 40 atoms), which stand for 91% and 9% of its weight at 300 K, each for itself and for any uncalculated orderings that are assigned to it.

## Ordering F1-1

The phonons are the learned potential's, from a supercell of 2880 atoms and a mesh of 8×8×6 wave vectors. Distances are those of its static structure, with no thermal expansion.

### Near contacts

Each row is a set of contacts that symmetry makes equal, in the first shell of its two elements. Two elements are listed if their shortest distance is within 1.25 times the larger of their nearest-neighbour distances. A shell ends at the widest gap in their distances that begins within 1.35 times the shortest. σ² is in Å². The last column is the share of the two atoms' separate motion at 300 K that their moving together removes.

| Pair | Length (Å) | In the primitive cell | σ² at 20 K | σ² at 100 K | σ² at 200 K | σ² at 300 K | σ² at 450 K | σ² at 600 K | Correlation |
| --- | --- | --- | --- | --- | --- | --- | --- | --- | --- |
| K–O | 2.660 | 2 | 0.0061 | 0.0072 | 0.0104 | 0.0144 | 0.0206 | 0.0270 | 67% |
| K–O | 2.671 | 2 | 0.0062 | 0.0074 | 0.0108 | 0.0150 | 0.0216 | 0.0283 | 64% |
| K–O | 2.680 | 2 | 0.0060 | 0.0074 | 0.0110 | 0.0153 | 0.0220 | 0.0289 | 57% |
| K–O | 2.773 | 2 | 0.0068 | 0.0085 | 0.0129 | 0.0180 | 0.0261 | 0.0344 | 53% |
| K–O | 2.797 | 2 | 0.0083 | 0.0110 | 0.0175 | 0.0249 | 0.0363 | 0.0480 | 41% |
| K–O | 2.830 | 2 | 0.0078 | 0.0102 | 0.0161 | 0.0227 | 0.0332 | 0.0438 | 45% |
| K–O | 2.831 | 2 | 0.0077 | 0.0101 | 0.0158 | 0.0223 | 0.0325 | 0.0429 | 44% |
| K–O | 2.845 | 2 | 0.0074 | 0.0095 | 0.0149 | 0.0209 | 0.0304 | 0.0401 | 39% |
| K–O | 2.946 | 2 | 0.0086 | 0.0132 | 0.0222 | 0.0320 | 0.0470 | 0.0622 | 30% |
| K–O | 2.957 | 2 | 0.0105 | 0.0163 | 0.0280 | 0.0406 | 0.0599 | 0.0795 | 21% |
| K–O | 3.042 | 2 | 0.0093 | 0.0158 | 0.0274 | 0.0398 | 0.0587 | 0.0778 | 11% |
| V–O | 1.616 | 2 | 0.0014 | 0.0014 | 0.0014 | 0.0015 | 0.0016 | 0.0018 | 95% |
| V–O | 1.642 | 2 | 0.0015 | 0.0015 | 0.0015 | 0.0016 | 0.0017 | 0.0019 | 95% |
| V–O | 1.642 | 2 | 0.0015 | 0.0015 | 0.0015 | 0.0016 | 0.0017 | 0.0019 | 94% |
| V–O | 1.644 | 2 | 0.0015 | 0.0015 | 0.0015 | 0.0016 | 0.0017 | 0.0019 | 94% |
| V–O | 1.645 | 2 | 0.0015 | 0.0015 | 0.0015 | 0.0016 | 0.0017 | 0.0019 | 94% |
| V–O | 1.652 | 2 | 0.0015 | 0.0015 | 0.0016 | 0.0016 | 0.0018 | 0.0020 | 94% |
| V–O | 1.652 | 2 | 0.0015 | 0.0015 | 0.0016 | 0.0016 | 0.0018 | 0.0020 | 94% |
| V–O | 1.719 | 2 | 0.0017 | 0.0018 | 0.0018 | 0.0019 | 0.0021 | 0.0024 | 94% |
| V–O | 1.795 | 2 | 0.0020 | 0.0020 | 0.0021 | 0.0023 | 0.0027 | 0.0032 | 91% |
| V–O | 1.796 | 2 | 0.0020 | 0.0020 | 0.0021 | 0.0023 | 0.0027 | 0.0032 | 89% |
| V–O | 1.802 | 2 | 0.0020 | 0.0020 | 0.0021 | 0.0023 | 0.0027 | 0.0032 | 90% |
| V–O | 1.806 | 2 | 0.0020 | 0.0020 | 0.0021 | 0.0023 | 0.0027 | 0.0033 | 89% |
| V–O | 1.807 | 2 | 0.0020 | 0.0021 | 0.0021 | 0.0023 | 0.0028 | 0.0033 | 90% |
| V–O | 1.811 | 2 | 0.0020 | 0.0021 | 0.0021 | 0.0023 | 0.0028 | 0.0033 | 91% |
| V–O | 1.813 | 2 | 0.0021 | 0.0021 | 0.0022 | 0.0024 | 0.0028 | 0.0034 | 89% |
| V–O | 1.825 | 2 | 0.0021 | 0.0021 | 0.0022 | 0.0024 | 0.0029 | 0.0035 | 89% |
| Rb–O | 2.799 | 2 | 0.0055 | 0.0069 | 0.0104 | 0.0145 | 0.0210 | 0.0277 | 62% |
| Rb–O | 2.935 | 2 | 0.0065 | 0.0086 | 0.0136 | 0.0192 | 0.0280 | 0.0369 | 43% |
| Rb–O | 2.961 | 2 | 0.0066 | 0.0094 | 0.0153 | 0.0218 | 0.0319 | 0.0422 | 47% |
| Rb–O | 3.031 | 2 | 0.0083 | 0.0128 | 0.0218 | 0.0315 | 0.0464 | 0.0615 | 30% |
| Rb–O | 3.415 | 2 | 0.0074 | 0.0180 | 0.0332 | 0.0488 | 0.0725 | 0.0963 | 1% |
| Rb–O | 3.528 | 2 | 0.0121 | 0.0264 | 0.0489 | 0.0721 | 0.1074 | 0.1428 | −13% |
| Ag–O | 2.369 | 2 | 0.0050 | 0.0065 | 0.0100 | 0.0139 | 0.0201 | 0.0265 | 68% |
| Ag–O | 2.399 | 2 | 0.0051 | 0.0068 | 0.0106 | 0.0149 | 0.0216 | 0.0284 | 67% |
| Ag–O | 2.417 | 2 | 0.0049 | 0.0078 | 0.0132 | 0.0189 | 0.0276 | 0.0365 | 49% |
| Ag–O | 2.417 | 2 | 0.0048 | 0.0081 | 0.0139 | 0.0200 | 0.0294 | 0.0388 | 47% |
| Ag–O | 2.419 | 2 | 0.0052 | 0.0071 | 0.0112 | 0.0157 | 0.0229 | 0.0302 | 62% |
| Ag–O | 2.424 | 2 | 0.0050 | 0.0081 | 0.0137 | 0.0197 | 0.0289 | 0.0382 | 52% |
| Ag–O | 2.487 | 2 | 0.0061 | 0.0087 | 0.0142 | 0.0202 | 0.0296 | 0.0391 | 48% |
| Ag–O | 2.522 | 2 | 0.0068 | 0.0108 | 0.0185 | 0.0267 | 0.0393 | 0.0521 | 42% |
| Ag–O | 2.581 | 2 | 0.0072 | 0.0118 | 0.0203 | 0.0293 | 0.0433 | 0.0573 | 38% |
| Au–O | 2.017 | 2 | 0.0022 | 0.0023 | 0.0025 | 0.0028 | 0.0036 | 0.0045 | 94% |
| K–Au | 3.206 | 2 | 0.0040 | 0.0062 | 0.0106 | 0.0154 | 0.0228 | 0.0303 | 50% |

Where a shell is narrow, a measurement sees its thermal σ² and the static variance of its lengths added together. By kind, and split at any gap of over 0.2 Å, these are:

| Pair | Contacts in the primitive cell | Mean length (Å) | Static variance (Å²) | Thermal σ² at 20 K (Å²) | At 300 K | Range of lengths (Å) | Range of σ² at 300 K |
| --- | --- | --- | --- | --- | --- | --- | --- |
| K–O | 22 | 2.821 | 0.0141 | 0.0077 | 0.0242 | 2.660 to 3.042 | 0.0144 to 0.0406 |
| V–O | 32 | 1.729 | 0.0065 | 0.0018 | 0.0020 | 1.616 to 1.825 | 0.0015 to 0.0024 |
| Rb–O from 2.80 Å | 8 | 2.932 | 0.0071 | 0.0067 | 0.0217 | 2.799 to 3.031 | 0.0145 to 0.0315 |
| Rb–O from 3.42 Å | 4 | 3.471 | 0.0032 | 0.0097 | 0.0605 | 3.415 to 3.528 | 0.0488 to 0.0721 |
| Ag–O | 18 | 2.448 | 0.0041 | 0.0056 | 0.0199 | 2.369 to 2.581 | 0.0139 to 0.0293 |
| Au–O | 2 | 2.017 | 0.0000 | 0.0022 | 0.0028 | 2.017 to 2.017 | 0.0028 to 0.0028 |
| K–Au | 2 | 3.206 | 0.0000 | 0.0040 | 0.0154 | 3.206 to 3.206 | 0.0154 to 0.0154 |

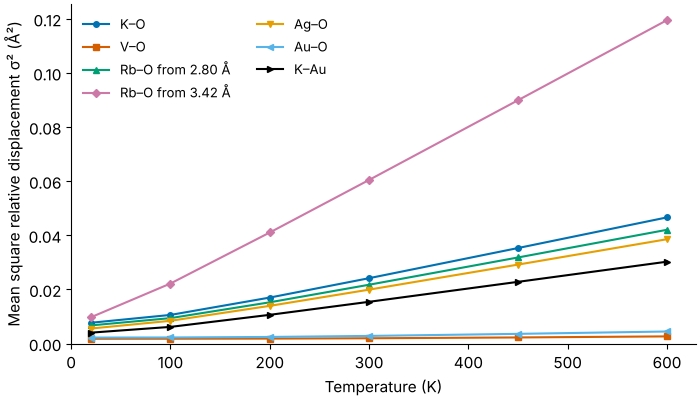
The mean σ² of each kind of near contact in ordering F1-1. A stiff bond has a small value that rises slowly.

### Pair distribution

Every pair within 13.5 Å adds a Gaussian of variance σ² at its distance. With ρᵢⱼ(r) the pairs of two elements per Å and per atom, each counted from both of its atoms, ρ the atoms per Å³ and w an element's weight, G(r) = Σ wᵢ·wⱼ·ρᵢⱼ(r)/(⟨w⟩²·r) − 4πr·ρ. Here ρ = 1/15.182. For X-rays w is taken as the atomic number, and for neutrons it is the natural element's scattering length in pymatgen's table. That length is negative for V, whose pairs with the other elements give negative peaks. At 300 K, in 1/Å²:

| r (Å) | X-rays | neutrons |
| --- | --- | --- |
| 1.20 | −0.99 | −0.99 |
| 1.30 | −1.08 | −1.08 |
| 1.40 | −1.16 | −1.16 |
| 1.50 | −1.23 | −1.24 |
| 1.60 | 0.25 | −1.60 |
| 1.70 | 0.02 | −1.66 |
| 1.80 | 0.78 | −1.89 |
| 1.90 | −1.14 | −1.56 |
| 2.00 | −0.88 | −0.86 |
| 2.10 | −1.43 | −1.40 |
| 2.20 | −1.46 | −1.34 |
| 2.30 | −1.03 | −0.72 |
| 2.40 | −0.71 | −0.25 |
| 2.50 | −0.86 | −0.32 |
| 2.60 | −1.10 | 0.12 |
| 2.70 | −0.95 | 2.38 |
| 2.80 | −0.57 | 4.43 |
| 2.90 | −0.20 | 3.76 |
| 3.00 | −0.45 | 1.28 |
| 3.10 | −0.95 | 0.33 |
| 3.20 | −0.85 | 0.46 |
| 3.30 | 0.23 | 0.66 |
| 3.40 | 1.59 | 0.67 |
| 3.50 | 1.96 | 0.44 |
| 3.60 | 2.52 | 0.00 |
| 3.70 | 2.23 | −0.49 |
| 3.80 | 1.45 | −0.88 |
| 3.90 | 0.99 | −1.17 |
| 4.00 | 0.70 | −1.36 |
| 4.10 | 0.19 | −1.63 |
| 4.20 | −0.29 | −1.82 |
| 4.30 | −0.33 | −1.67 |
| 4.40 | −0.02 | −1.22 |
| 4.50 | 0.11 | −0.74 |
| 4.60 | −0.12 | −0.18 |
| 4.70 | −0.31 | 0.45 |
| 4.80 | −0.25 | 1.00 |
| 4.90 | −0.14 | 1.31 |
| 5.00 | −0.22 | 1.22 |
| 5.10 | −0.51 | 0.81 |
| 5.20 | −0.85 | 0.32 |
| 5.30 | −1.16 | −0.01 |
| 5.40 | −1.41 | −0.03 |
| 5.50 | −1.54 | 0.23 |
| 5.60 | −1.50 | 0.62 |
| 5.70 | −1.15 | 0.97 |
| 5.80 | −0.51 | 1.05 |
| 5.90 | 0.31 | 0.84 |
| 6.00 | 1.21 | 0.55 |
| 6.10 | 1.78 | 0.20 |
| 6.20 | 1.75 | −0.20 |
| 6.30 | 1.14 | −0.60 |
| 6.40 | 0.25 | −0.98 |
| 6.50 | −0.51 | −1.29 |
| 6.60 | −0.97 | −1.54 |
| 6.70 | −1.20 | −1.64 |
| 6.80 | −1.18 | −1.51 |
| 6.90 | −0.75 | −1.17 |
| 7.00 | 0.06 | −0.69 |
| 7.10 | 1.15 | −0.08 |
| 7.20 | 2.41 | 0.66 |
| 7.30 | 3.23 | 1.36 |
| 7.40 | 2.84 | 1.75 |
| 7.50 | 1.51 | 1.81 |
| 7.60 | 0.25 | 1.65 |
| 7.70 | −0.47 | 1.24 |
| 7.80 | −0.78 | 0.54 |
| 7.90 | −1.01 | −0.25 |
| 8.00 | −1.35 | −0.77 |

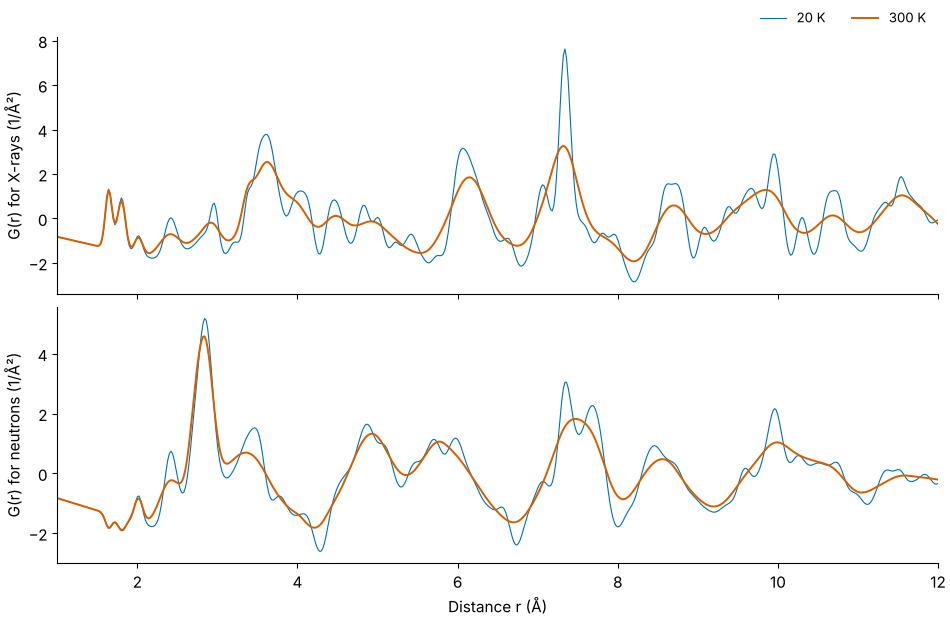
The reduced pair distribution function of ordering F1-1 at 20 and 300 K, weighted for X-rays and for neutrons. The peaks' widths come from harmonic vibration alone, with no instrument's blur.

### Kinetic energies and isotopes

An atom's kinetic energy K is half of its share of every mode's energy, and its mean force constant is its mass times its mean square angular frequency. K exceeds the classical 3kT/2 by an amount that, when hot, goes as the force constant over the mass, so among one element's sites the stiffest draws the heavy isotopes most. Modes too soft to count elsewhere are given their classical energy here. For a nominal isotope one unit heavier than the element's mean mass m, whether or not it has one, ln β = (K/kT − 3/2)/(m + 1), to first order in the mass. For the first site below at 300 K that is (55.204/25.852 − 1.5)/(16.00 + 1) = 37.38×10⁻³. Between two phases at equilibrium the difference of their 1000 ln β is the vibrational part of the fractionation, per thousand. In the heaviest elements the nucleus's size matters more.

| Element | Atoms | Nearest neighbour (Å) | K at 20 K (meV) | K at 300 K | K at 600 K | Force constant (N/m) | 1000 ln β at 300 K | At 600 K |
| --- | --- | --- | --- | --- | --- | --- | --- | --- |
| O | 2 | 1.802 | 40.901 | 55.204 | 86.758 | 245 | 37.38 | 10.47 |
| O | 2 | 1.795 | 40.243 | 54.693 | 86.455 | 236 | 36.22 | 10.13 |
| O | 2 | 1.796 | 40.028 | 54.658 | 86.447 | 236 | 36.14 | 10.12 |
| O | 2 | 1.642 | 37.977 | 54.798 | 86.868 | 252 | 36.45 | 10.59 |
| O | 2 | 1.616 | 38.748 | 55.503 | 87.386 | 268 | 38.06 | 11.18 |
| O | 2 | 1.652 | 37.952 | 54.483 | 86.625 | 245 | 35.74 | 10.32 |
| O | 2 | 1.642 | 36.539 | 54.278 | 86.596 | 245 | 35.27 | 10.29 |
| O | 2 | 1.719 | 41.696 | 55.754 | 87.047 | 252 | 38.63 | 10.80 |
| O | 2 | 1.645 | 36.085 | 54.127 | 86.512 | 243 | 34.93 | 10.19 |
| O | 2 | 1.806 | 40.165 | 54.828 | 86.550 | 239 | 36.52 | 10.23 |
| O | 2 | 1.644 | 36.734 | 54.376 | 86.646 | 246 | 35.49 | 10.34 |
| O | 2 | 1.652 | 37.751 | 54.416 | 86.593 | 244 | 35.59 | 10.28 |
| K | 2 | 2.660 | 12.697 | 40.320 | 78.336 | 49 | 1.49 | 0.38 |
| K | 1 | 2.671 | 11.628 | 40.092 | 78.220 | 41 | 1.27 | 0.32 |
| V | 2 | 1.642 | 36.783 | 54.208 | 86.409 | 758 | 11.49 | 3.30 |
| V | 2 | 1.616 | 36.637 | 53.856 | 86.156 | 734 | 11.23 | 3.20 |
| V | 2 | 1.642 | 37.091 | 54.312 | 86.453 | 761 | 11.57 | 3.31 |
| V | 2 | 1.644 | 37.192 | 54.450 | 86.537 | 769 | 11.67 | 3.34 |
| Rb | 1 | 2.799 | 8.686 | 39.525 | 77.933 | 51 | 0.33 | 0.08 |
| Ag | 2 | 2.369 | 7.215 | 39.322 | 77.831 | 47 | 0.19 | 0.05 |
| Ag | 1 | 2.399 | 7.508 | 39.364 | 77.852 | 51 | 0.21 | 0.05 |
| Au | 1 | 2.017 | 8.413 | 39.966 | 78.177 | 197 | 0.23 | 0.06 |

## Ordering F1-2

The phonons are the learned potential's, from a supercell of 2680 atoms and a mesh of 8×8×6 wave vectors. Distances are those of its static structure, with no thermal expansion.

### Near contacts

Each row is a set of contacts that symmetry makes equal, in the first shell of its two elements. Two elements are listed if their shortest distance is within 1.25 times the larger of their nearest-neighbour distances. A shell ends at the widest gap in their distances that begins within 1.35 times the shortest. σ² is in Å². The last column is the share of the two atoms' separate motion at 300 K that their moving together removes.

| Pair | Length (Å) | In the primitive cell | σ² at 20 K | σ² at 100 K | σ² at 200 K | σ² at 300 K | σ² at 450 K | σ² at 600 K | Correlation |
| --- | --- | --- | --- | --- | --- | --- | --- | --- | --- |
| K–O | 2.658 | 2 | 0.0060 | 0.0071 | 0.0103 | 0.0141 | 0.0203 | 0.0266 | 67% |
| K–O | 2.685 | 2 | 0.0061 | 0.0075 | 0.0113 | 0.0156 | 0.0226 | 0.0297 | 59% |
| K–O | 2.761 | 2 | 0.0073 | 0.0095 | 0.0149 | 0.0210 | 0.0305 | 0.0403 | 57% |
| K–O | 2.786 | 2 | 0.0068 | 0.0087 | 0.0133 | 0.0186 | 0.0269 | 0.0354 | 53% |
| K–O | 2.803 | 2 | 0.0074 | 0.0094 | 0.0145 | 0.0204 | 0.0297 | 0.0392 | 49% |
| K–O | 2.833 | 2 | 0.0088 | 0.0123 | 0.0201 | 0.0288 | 0.0422 | 0.0558 | 36% |
| K–O | 2.857 | 2 | 0.0076 | 0.0100 | 0.0158 | 0.0224 | 0.0326 | 0.0430 | 39% |
| K–O | 2.911 | 2 | 0.0087 | 0.0127 | 0.0212 | 0.0304 | 0.0447 | 0.0591 | 40% |
| K–O | 2.930 | 2 | 0.0089 | 0.0124 | 0.0203 | 0.0291 | 0.0427 | 0.0565 | 32% |
| K–O | 2.958 | 2 | 0.0108 | 0.0170 | 0.0294 | 0.0427 | 0.0631 | 0.0836 | 22% |
| K–O | 2.991 | 2 | 0.0089 | 0.0144 | 0.0247 | 0.0357 | 0.0526 | 0.0697 | 19% |
| V–O | 1.617 | 2 | 0.0014 | 0.0014 | 0.0015 | 0.0015 | 0.0016 | 0.0018 | 95% |
| V–O | 1.641 | 2 | 0.0015 | 0.0015 | 0.0015 | 0.0016 | 0.0017 | 0.0019 | 95% |
| V–O | 1.642 | 2 | 0.0015 | 0.0015 | 0.0015 | 0.0016 | 0.0017 | 0.0019 | 94% |
| V–O | 1.644 | 2 | 0.0015 | 0.0015 | 0.0015 | 0.0016 | 0.0017 | 0.0019 | 95% |
| V–O | 1.647 | 2 | 0.0015 | 0.0015 | 0.0015 | 0.0016 | 0.0017 | 0.0020 | 95% |
| V–O | 1.649 | 2 | 0.0015 | 0.0015 | 0.0015 | 0.0016 | 0.0018 | 0.0020 | 95% |
| V–O | 1.652 | 2 | 0.0015 | 0.0015 | 0.0016 | 0.0016 | 0.0018 | 0.0020 | 94% |
| V–O | 1.717 | 2 | 0.0017 | 0.0018 | 0.0018 | 0.0019 | 0.0021 | 0.0024 | 95% |
| V–O | 1.796 | 2 | 0.0020 | 0.0020 | 0.0021 | 0.0023 | 0.0027 | 0.0032 | 91% |
| V–O | 1.797 | 2 | 0.0020 | 0.0020 | 0.0021 | 0.0023 | 0.0027 | 0.0033 | 90% |
| V–O | 1.802 | 2 | 0.0020 | 0.0020 | 0.0021 | 0.0023 | 0.0027 | 0.0032 | 91% |
| V–O | 1.806 | 2 | 0.0020 | 0.0020 | 0.0021 | 0.0023 | 0.0028 | 0.0033 | 91% |
| V–O | 1.807 | 2 | 0.0020 | 0.0020 | 0.0021 | 0.0023 | 0.0028 | 0.0033 | 90% |
| V–O | 1.813 | 2 | 0.0021 | 0.0021 | 0.0022 | 0.0024 | 0.0028 | 0.0034 | 91% |
| V–O | 1.814 | 2 | 0.0021 | 0.0021 | 0.0022 | 0.0024 | 0.0028 | 0.0034 | 90% |
| V–O | 1.824 | 2 | 0.0021 | 0.0021 | 0.0022 | 0.0024 | 0.0029 | 0.0035 | 90% |
| Rb–O | 2.741 | 2 | 0.0050 | 0.0060 | 0.0088 | 0.0121 | 0.0173 | 0.0227 | 72% |
| Rb–O | 2.890 | 2 | 0.0061 | 0.0079 | 0.0123 | 0.0174 | 0.0253 | 0.0333 | 52% |
| Rb–O | 2.992 | 2 | 0.0078 | 0.0116 | 0.0194 | 0.0279 | 0.0411 | 0.0544 | 35% |
| Rb–O | 2.998 | 2 | 0.0067 | 0.0106 | 0.0177 | 0.0255 | 0.0375 | 0.0496 | 46% |
| Ag–O | 2.356 | 2 | 0.0048 | 0.0062 | 0.0093 | 0.0130 | 0.0188 | 0.0247 | 72% |
| Ag–O | 2.391 | 2 | 0.0051 | 0.0068 | 0.0107 | 0.0150 | 0.0218 | 0.0288 | 70% |
| Ag–O | 2.421 | 2 | 0.0049 | 0.0077 | 0.0130 | 0.0187 | 0.0274 | 0.0362 | 52% |
| Ag–O | 2.424 | 2 | 0.0049 | 0.0085 | 0.0147 | 0.0212 | 0.0312 | 0.0412 | 48% |
| Ag–O | 2.427 | 2 | 0.0054 | 0.0090 | 0.0155 | 0.0224 | 0.0329 | 0.0435 | 54% |
| Ag–O | 2.444 | 2 | 0.0056 | 0.0079 | 0.0126 | 0.0179 | 0.0262 | 0.0346 | 60% |
| Ag–O | 2.499 | 2 | 0.0065 | 0.0100 | 0.0168 | 0.0242 | 0.0356 | 0.0471 | 47% |
| Ag–O | 2.509 | 2 | 0.0064 | 0.0095 | 0.0157 | 0.0224 | 0.0329 | 0.0435 | 44% |
| Ag–O | 2.577 | 2 | 0.0071 | 0.0119 | 0.0206 | 0.0298 | 0.0440 | 0.0583 | 36% |
| Au–O | 2.010 | 2 | 0.0022 | 0.0022 | 0.0024 | 0.0028 | 0.0035 | 0.0043 | 95% |
| K–Au | 3.199 | 2 | 0.0040 | 0.0060 | 0.0103 | 0.0150 | 0.0221 | 0.0293 | 52% |

Where a shell is narrow, a measurement sees its thermal σ² and the static variance of its lengths added together. By kind, and split at any gap of over 0.2 Å, these are:

| Pair | Contacts in the primitive cell | Mean length (Å) | Static variance (Å²) | Thermal σ² at 20 K (Å²) | At 300 K | Range of lengths (Å) | Range of σ² at 300 K |
| --- | --- | --- | --- | --- | --- | --- | --- |
| K–O | 22 | 2.834 | 0.0107 | 0.0079 | 0.0253 | 2.658 to 2.991 | 0.0141 to 0.0427 |
| V–O | 32 | 1.729 | 0.0065 | 0.0018 | 0.0020 | 1.617 to 1.824 | 0.0015 to 0.0024 |
| Rb–O | 8 | 2.905 | 0.0108 | 0.0064 | 0.0207 | 2.741 to 2.998 | 0.0121 to 0.0279 |
| Ag–O | 18 | 2.450 | 0.0040 | 0.0056 | 0.0205 | 2.356 to 2.577 | 0.0130 to 0.0298 |
| Au–O | 2 | 2.010 | 0.0000 | 0.0022 | 0.0028 | 2.010 to 2.010 | 0.0028 to 0.0028 |
| K–Au | 2 | 3.199 | 0.0000 | 0.0040 | 0.0150 | 3.199 to 3.199 | 0.0150 to 0.0150 |

### Pair distribution

Every pair within 13.5 Å adds a Gaussian of variance σ² at its distance. With ρᵢⱼ(r) the pairs of two elements per Å and per atom, each counted from both of its atoms, ρ the atoms per Å³ and w an element's weight, G(r) = Σ wᵢ·wⱼ·ρᵢⱼ(r)/(⟨w⟩²·r) − 4πr·ρ. Here ρ = 1/15.185. For X-rays w is taken as the atomic number, and for neutrons it is the natural element's scattering length in pymatgen's table. That length is negative for V, whose pairs with the other elements give negative peaks. At 300 K, in 1/Å²:

| r (Å) | X-rays | neutrons |
| --- | --- | --- |
| 1.20 | −0.99 | −0.99 |
| 1.30 | −1.08 | −1.08 |
| 1.40 | −1.16 | −1.16 |
| 1.50 | −1.23 | −1.24 |
| 1.60 | 0.25 | −1.60 |
| 1.70 | 0.02 | −1.66 |
| 1.80 | 0.77 | −1.89 |
| 1.90 | −1.12 | −1.54 |
| 2.00 | −0.85 | −0.82 |
| 2.10 | −1.47 | −1.44 |
| 2.20 | −1.46 | −1.33 |
| 2.30 | −1.03 | −0.73 |
| 2.40 | −0.75 | −0.30 |
| 2.50 | −0.89 | −0.35 |
| 2.60 | −1.08 | 0.16 |
| 2.70 | −0.90 | 2.44 |
| 2.80 | −0.50 | 4.57 |
| 2.90 | −0.19 | 3.79 |
| 3.00 | −0.46 | 1.29 |
| 3.10 | −0.96 | 0.32 |
| 3.20 | −0.92 | 0.40 |
| 3.30 | 0.05 | 0.55 |
| 3.40 | 1.25 | 0.50 |
| 3.50 | 1.74 | 0.22 |
| 3.60 | 2.48 | −0.18 |
| 3.70 | 2.35 | −0.53 |
| 3.80 | 1.78 | −0.76 |
| 3.90 | 1.45 | −0.94 |
| 4.00 | 1.06 | −1.12 |
| 4.10 | 0.33 | −1.47 |
| 4.20 | −0.29 | −1.71 |
| 4.30 | −0.39 | −1.62 |
| 4.40 | −0.17 | −1.25 |
| 4.50 | −0.14 | −0.80 |
| 4.60 | −0.30 | −0.20 |
| 4.70 | −0.39 | 0.47 |
| 4.80 | −0.33 | 0.98 |
| 4.90 | −0.25 | 1.15 |
| 5.00 | −0.32 | 0.97 |
| 5.10 | −0.55 | 0.61 |
| 5.20 | −0.84 | 0.30 |
| 5.30 | −1.16 | 0.13 |
| 5.40 | −1.45 | 0.15 |
| 5.50 | −1.54 | 0.39 |
| 5.60 | −1.39 | 0.74 |
| 5.70 | −1.00 | 1.03 |
| 5.80 | −0.40 | 1.07 |
| 5.90 | 0.32 | 0.84 |
| 6.00 | 0.99 | 0.51 |
| 6.10 | 1.43 | 0.08 |
| 6.20 | 1.47 | −0.38 |
| 6.30 | 1.03 | −0.80 |
| 6.40 | 0.29 | −1.10 |
| 6.50 | −0.36 | −1.29 |
| 6.60 | −0.80 | −1.43 |
| 6.70 | −1.14 | −1.50 |
| 6.80 | −1.28 | −1.42 |
| 6.90 | −0.92 | −1.17 |
| 7.00 | −0.05 | −0.75 |
| 7.10 | 1.13 | −0.15 |
| 7.20 | 2.39 | 0.61 |
| 7.30 | 3.21 | 1.38 |
| 7.40 | 2.98 | 1.85 |
| 7.50 | 1.83 | 1.93 |
| 7.60 | 0.60 | 1.71 |
| 7.70 | −0.15 | 1.24 |
| 7.80 | −0.55 | 0.54 |
| 7.90 | −0.95 | −0.22 |
| 8.00 | −1.46 | −0.74 |

### Kinetic energies and isotopes

An atom's kinetic energy K is half of its share of every mode's energy, and its mean force constant is its mass times its mean square angular frequency. K exceeds the classical 3kT/2 by an amount that, when hot, goes as the force constant over the mass, so among one element's sites the stiffest draws the heavy isotopes most. Modes too soft to count elsewhere are given their classical energy here. For a nominal isotope one unit heavier than the element's mean mass m, whether or not it has one, ln β = (K/kT − 3/2)/(m + 1), to first order in the mass. For the first site below at 300 K that is (55.218/25.852 − 1.5)/(16.00 + 1) = 37.41×10⁻³. Between two phases at equilibrium the difference of their 1000 ln β is the vibrational part of the fractionation, per thousand. In the heaviest elements the nucleus's size matters more.

| Element | Atoms | Nearest neighbour (Å) | K at 20 K (meV) | K at 300 K | K at 600 K | Force constant (N/m) | 1000 ln β at 300 K | At 600 K |
| --- | --- | --- | --- | --- | --- | --- | --- | --- |
| O | 2 | 1.802 | 41.135 | 55.218 | 86.747 | 244 | 37.41 | 10.46 |
| O | 2 | 1.796 | 40.135 | 54.691 | 86.455 | 236 | 36.21 | 10.13 |
| O | 2 | 1.797 | 39.608 | 54.512 | 86.373 | 234 | 35.80 | 10.03 |
| O | 2 | 1.641 | 38.140 | 54.843 | 86.888 | 253 | 36.56 | 10.62 |
| O | 2 | 1.617 | 38.316 | 55.294 | 87.262 | 264 | 37.58 | 11.04 |
| O | 2 | 1.652 | 37.617 | 54.334 | 86.542 | 243 | 35.40 | 10.22 |
| O | 2 | 1.642 | 36.262 | 54.221 | 86.571 | 245 | 35.14 | 10.26 |
| O | 2 | 1.717 | 41.857 | 55.913 | 87.142 | 254 | 38.99 | 10.91 |
| O | 2 | 1.644 | 36.413 | 54.223 | 86.561 | 244 | 35.14 | 10.25 |
| O | 2 | 1.806 | 40.370 | 54.872 | 86.568 | 239 | 36.62 | 10.25 |
| O | 2 | 1.647 | 36.466 | 54.199 | 86.531 | 243 | 35.09 | 10.21 |
| O | 2 | 1.649 | 38.258 | 54.666 | 86.742 | 248 | 36.15 | 10.45 |
| K | 2 | 2.658 | 12.711 | 40.315 | 78.333 | 48 | 1.48 | 0.37 |
| K | 1 | 2.761 | 10.607 | 39.848 | 78.097 | 34 | 1.03 | 0.26 |
| V | 2 | 1.641 | 36.774 | 54.208 | 86.409 | 758 | 11.49 | 3.30 |
| V | 2 | 1.617 | 36.449 | 53.772 | 86.106 | 730 | 11.17 | 3.18 |
| V | 2 | 1.642 | 37.019 | 54.270 | 86.427 | 759 | 11.54 | 3.30 |
| V | 2 | 1.647 | 37.304 | 54.493 | 86.560 | 771 | 11.70 | 3.35 |
| Rb | 1 | 2.741 | 8.940 | 39.596 | 77.969 | 56 | 0.37 | 0.09 |
| Ag | 2 | 2.356 | 7.187 | 39.318 | 77.829 | 47 | 0.19 | 0.05 |
| Ag | 1 | 2.391 | 7.487 | 39.361 | 77.850 | 50 | 0.21 | 0.05 |
| Au | 1 | 2.010 | 8.463 | 39.996 | 78.194 | 203 | 0.24 | 0.06 |

## Limits

As a test, six supercells were drawn from the harmonic phonons' own distribution of displacements, with zero-point motion. This is the rms force that the harmonic constants miss in them, as a share of the whole, at the first of 100, 300 and 600 K where it passes 40%. The test's supercell is smaller than the phonons', and has harmonic constants of its own. A large share need not shift an element's mean frequency much.

| T (K) | All atoms of ordering F1-1 | O | K | V | Rb | Ag | Au |
| --- | --- | --- | --- | --- | --- | --- | --- |
| 300 | 28% | 30% | 37% | 24% | 36% | 56% | 20% |
| 600 | 42% | 45% | 54% | 35% | 45% | 66% | 30% |

| T (K) | All atoms of ordering F1-2 | O | K | V | Rb | Ag | Au |
| --- | --- | --- | --- | --- | --- | --- | --- |
| 300 | 30% | 32% | 35% | 26% | 32% | 52% | 24% |
| 600 | 42% | 45% | 53% | 34% | 40% | 68% | 30% |

The motion is harmonic, so the peaks are symmetric. These values have no error bar of their own. With the force constants interpolated between the supercell's own wave vectors, ordering F1-1 has imaginary modes down to 0.20i THz, which are left out of any sum that meets them. At q = (1/8, 1/8, 0) in the conventional cell's reciprocal axes, interpolation gives 0.20i THz, and a supercell that holds that wave vector gives 0.27 THz. So that mode is an artefact of the interpolation. With the force constants interpolated between the supercell's own wave vectors, ordering F1-2 has imaginary modes down to 0.25i THz, which are left out of any sum that meets them. At q = (1/8, 1/8, 1/8) in the conventional cell's reciprocal axes, interpolation gives 0.25i THz, and a supercell that holds that wave vector gives 0.33 THz. So that mode is an artefact of the interpolation. In ordering F1-1 42% of the rms force at 600 K isn't harmonic, so its values at that temperature and above are rough. For Ag in ordering F1-1 56% of the rms force isn't harmonic at 300 K, so that element's motion is rough from there. In ordering F1-2 42% of the rms force at 600 K isn't harmonic, so its values at that temperature and above are rough. For Ag in ordering F1-2 52% of the rms force isn't harmonic at 300 K, so that element's motion is rough from there. No separate long-range electric term is added to the phonons, so the splitting of longitudinal from transverse optical modes is missing at Γ and rough near it.
